# Infrared spectrum and reflectivity: K2Ca2Ge3F18, polymorph F3-1

The nominal charges in K2Ca2Ge3F18 are K +1, Ca +2, Ge +4 and F -1.

## The lines

A vibration absorbs infrared light if it moves charge. Its dipole p is the sum over the atoms of the Born charge times the mass-weighted eigenvector over the root of the mass. The modes are from r²SCAN+rVV10 and the Born charges from r²SCAN, both in our DFT code. A line's strength, averaged over directions, is 974.88 |p|² in km/mol of cells, with p in e/√amu. For the strongest, at 591 cm⁻¹ (Bu), that is 974.88 × 1.68293 = 1640.7 km/mol, or 820.3 for each of the cell's 2 formula units.

| cm⁻¹ | µm | Symmetry | Strength (km/mol per formula unit) | Share of all (%) | Share along x, y, z (%) | Kinetic energy and motion |
| --- | --- | --- | --- | --- | --- | --- |
| 46.2 | 216.3 | Bu (⊥ b) | 3.15 | 0.1 | 26 0 74 | F 79%; turns GeF₆ groups |
| 48.9 | 204.5 | Au (∥ b) | 3.92 | 0.1 | 0 100 0 | F 44%, K 33%, Ge 20% |
| 50.9 | 196.5 | Bu (⊥ b) | 16.3 | 0.3 | 12 0 88 | F 46%, K 37% |
| 54.3 | 184.1 | Au (∥ b) | 10.8 | 0.2 | 0 100 0 | F 51%, K 24%, Ge 24%; shifts GeF₆ groups |
| 66.8 | 149.7 | Au (∥ b) | 3.70 | 0.1 | 0 100 0 | F 77%, Ge 17% |
| 79.7 | 125.5 | Bu (⊥ b) | 22.7 | 0.4 | 2 0 98 | F 49%, Ge 25%, K 22%; shifts GeF₆ groups |
| 83.8 | 119.3 | Au (∥ b) | 2.10 | 0.0 | 0 100 0 | F 71%, Ge 19% |
| 94.6 | 105.7 | Au (∥ b) | 0.338 | 0.0 | 0 100 0 | F 48%, Ge 28%, K 22%; shifts GeF₆ groups |
| 96.3 | 103.9 | Bu (⊥ b) | 15.3 | 0.3 | 14 0 86 | F 44%, K 31%, Ge 24%; shifts GeF₆ groups |
| 96.7 | 103.4 | Au (∥ b) | 14.1 | 0.2 | 0 100 0 | F 49%, K 29% |
| 98.8 | 101.3 | Bu (⊥ b) | 40.5 | 0.7 | 37 0 63 | F 52%, K 36% |
| 103.2 | 96.9 | Au (∥ b) | 3.83 | 0.1 | 0 100 0 | F 46%, Ge 33%; shifts GeF₆ groups |
| 106.3 | 94.1 | Bu (⊥ b) | 2.02 | 0.0 | 100 0 0 | F 52%, Ge 39%; shifts GeF₆ groups |
| 107.3 | 93.2 | Au (∥ b) | 0.604 | 0.0 | 0 100 0 | F 46%, K 40% |
| 116.7 | 85.7 | Bu (⊥ b) | 0.431 | 0.0 | 51 0 49 | F 71%, K 20%; turns GeF₆ groups |
| 125.1 | 80.0 | Bu (⊥ b) | 66.7 | 1.2 | 81 0 19 | F 49%, K 39% |
| 132.0 | 75.7 | Au (∥ b) | 14.9 | 0.3 | 0 100 0 | F 48%, K 41% |
| 143.9 | 69.5 | Au (∥ b) | 4.54 | 0.1 | 0 100 0 | F 78% |
| 147.8 | 67.6 | Bu (⊥ b) | 31.8 | 0.6 | 1 0 99 | F 48%, Ge 35%; shifts GeF₆ groups |
| 162.0 | 61.7 | Bu (⊥ b) | 16.6 | 0.3 | 15 0 85 | K 51%, F 40% |
| 164.8 | 60.7 | Au (∥ b) | 128 | 2.3 | 0 100 0 | K 55%, F 34% |
| 198.5 | 50.4 | Bu (⊥ b) | 302 | 5.3 | 89 0 11 | F 61%, Ca 37% |
| 198.6 | 50.4 | Au (∥ b) | 64.6 | 1.1 | 0 100 0 | Ca 51%, F 43% |
| 199.9 | 50.0 | Au (∥ b) | 48.8 | 0.9 | 0 100 0 | Ca 49%, F 48% |
| 211.3 | 47.3 | Bu (⊥ b) | 9.26 | 0.2 | 95 0 5 | F 96%; bends GeF₆ groups |
| 212.7 | 47.0 | Au (∥ b) | 3.36 | 0.1 | 0 100 0 | F 96%; bends GeF₆ groups |
| 214.3 | 46.7 | Bu (⊥ b) | 172 | 3.0 | 38 0 62 | F 59%, Ca 37% |
| 216.7 | 46.2 | Au (∥ b) | 4.37 | 0.1 | 0 100 0 | F 70%, Ca 22%; bends GeF₆ groups |
| 221.9 | 45.1 | Bu (⊥ b) | 148 | 2.6 | 90 0 10 | F 79%, Ca 19%; bends GeF₆ groups |
| 225.6 | 44.3 | Au (∥ b) | 23.1 | 0.4 | 0 100 0 | F 74%, Ca 24%; bends GeF₆ groups |
| 230.0 | 43.5 | Bu (⊥ b) | 9.37 | 0.2 | 29 0 71 | F 58%, Ca 38% |
| 242.0 | 41.3 | Au (∥ b) | 9.47 | 0.2 | 0 100 0 | F 95%; bends GeF₆ groups |
| 243.1 | 41.1 | Bu (⊥ b) | 87.9 | 1.5 | 52 0 48 | F 86%; bends GeF₆ groups |
| 251.9 | 39.7 | Au (∥ b) | 27.6 | 0.5 | 0 100 0 | F 91%; bends GeF₆ groups |
| 256.8 | 38.9 | Bu (⊥ b) | 72.0 | 1.3 | 86 0 14 | F 75%, Ca 20%; bends GeF₆ groups |
| 262.1 | 38.2 | Bu (⊥ b) | 17.4 | 0.3 | 87 0 13 | F 86%; bends GeF₆ groups |
| 272.0 | 36.8 | Au (∥ b) | 0.146 | 0.0 | 0 100 0 | F 86%; bends GeF₆ groups |
| 280.3 | 35.7 | Bu (⊥ b) | 127 | 2.2 | 60 0 40 | F 69%, Ca 22%; bends GeF₆ groups |
| 289.9 | 34.5 | Au (∥ b) | 118 | 2.1 | 0 100 0 | F 61%, Ca 27%; bends GeF₆ groups |
| 306.4 | 32.6 | Au (∥ b) | 13.8 | 0.2 | 0 100 0 | F 79%, Ge 17%; bends GeF₆ groups |
| 311.8 | 32.1 | Au (∥ b) | 0.0263 | 0.0 | 0 100 0 | F 55%, Ge 31%; bends GeF₆ groups |
| 314.5 | 31.8 | Bu (⊥ b) | 61.0 | 1.1 | 59 0 41 | F 64%, Ge 29%; bends GeF₆ groups |
| 317.4 | 31.5 | Bu (⊥ b) | 10.9 | 0.2 | 3 0 97 | F 92%; bends GeF₆ groups |
| 323.0 | 31.0 | Bu (⊥ b) | 44.9 | 0.8 | 65 0 35 | F 83%; bends GeF₆ groups |
| 326.2 | 30.7 | Au (∥ b) | 1.71 | 0.0 | 0 100 0 | F 91%; bends GeF₆ groups |
| 332.0 | 30.1 | Bu (⊥ b) | 86.2 | 1.5 | 59 0 41 | F 63%, Ge 34%; bends GeF₆ groups |
| 333.9 | 30.0 | Au (∥ b) | 4.97 | 0.1 | 0 100 0 | F 55%, Ge 36%; bends GeF₆ groups |
| 339.2 | 29.5 | Bu (⊥ b) | 242 | 4.3 | 2 0 98 | F 66%, Ge 32%; bends GeF₆ groups |
| 343.0 | 29.2 | Au (∥ b) | 83.4 | 1.5 | 0 100 0 | F 76%, Ge 20%; bends GeF₆ groups |
| 348.0 | 28.7 | Bu (⊥ b) | 74.8 | 1.3 | 68 0 32 | F 75%, Ge 23%; bends GeF₆ groups |
| 353.9 | 28.3 | Au (∥ b) | 142 | 2.5 | 0 100 0 | F 70%, Ge 28%; bends GeF₆ groups |
| 371.0 | 27.0 | Au (∥ b) | 155 | 2.7 | 0 100 0 | F 79%; bends GeF₆ groups |
| 373.7 | 26.8 | Bu (⊥ b) | 27.7 | 0.5 | 1 0 99 | F 67%, Ge 25%; bends GeF₆ groups |
| 379.8 | 26.3 | Au (∥ b) | 89.3 | 1.6 | 0 100 0 | F 74%, Ge 18%; bends GeF₆ groups |
| 392.4 | 25.5 | Bu (⊥ b) | 0.579 | 0.0 | 94 0 6 | F 81%, Ge 17%; bends GeF₆ groups |
| 396.4 | 25.2 | Bu (⊥ b) | 153 | 2.7 | 27 0 73 | F 78%; bends GeF₆ groups |
| 396.6 | 25.2 | Au (∥ b) | 0.801 | 0.0 | 0 100 0 | F 78%; bends GeF₆ groups |
| 460.3 | 21.7 | Bu (⊥ b) | 40.1 | 0.7 | 6 0 94 | F 97%; stretches Ge–F out of phase |
| 470.0 | 21.3 | Au (∥ b) | 0.0134 | 0.0 | 0 100 0 | F 95%; stretches Ge–F out of phase |
| 488.3 | 20.5 | Au (∥ b) | 9.26 | 0.2 | 0 100 0 | F 98%; stretches Ge–F out of phase |
| 488.6 | 20.5 | Bu (⊥ b) | 3.41 | 0.1 | 73 0 27 | F 98%; stretches Ge–F out of phase |
| 574.1 | 17.4 | Au (∥ b) | 0.633 | 0.0 | 0 100 0 | F 81%, Ge 19%; stretches Ge–F out of phase |
| 574.2 | 17.4 | Bu (⊥ b) | 428 | 7.5 | 86 0 14 | F 80%, Ge 20%; stretches Ge–F out of phase |
| 590.6 | 16.9 | Au (∥ b) | 363 | 6.4 | 0 100 0 | F 77%, Ge 23%; stretches Ge–F out of phase |
| 591.0 | 16.9 | Bu (⊥ b) | 820 | 14.5 | 46 0 54 | F 77%, Ge 22%; stretches Ge–F out of phase |
| 604.8 | 16.5 | Au (∥ b) | 139 | 2.5 | 0 100 0 | F 78%, Ge 22%; stretches Ge–F out of phase |
| 610.1 | 16.4 | Bu (⊥ b) | 269 | 4.7 | 21 0 79 | F 75%, Ge 25%; stretches Ge–F out of phase |
| 614.2 | 16.3 | Bu (⊥ b) | 133 | 2.3 | 44 0 56 | F 74%, Ge 26%; stretches Ge–F out of phase |
| 615.7 | 16.2 | Au (∥ b) | 386 | 6.8 | 0 100 0 | F 75%, Ge 25%; stretches Ge–F out of phase |
| 628.4 | 15.9 | Au (∥ b) | 0.148 | 0.0 | 0 100 0 | F 70%, Ge 29%; stretches Ge–F out of phase |
| 634.3 | 15.8 | Bu (⊥ b) | 60.6 | 1.1 | 58 0 42 | F 83%, Ge 16%; stretches Ge–F |
| 644.1 | 15.5 | Au (∥ b) | 22.1 | 0.4 | 0 100 0 | F 95%; stretches Ge–F |
| 646.6 | 15.5 | Bu (⊥ b) | 150 | 2.6 | 96 0 4 | F 82%, Ge 17%; stretches Ge–F |
| 656.8 | 15.2 | Au (∥ b) | 0.508 | 0.0 | 0 100 0 | F 70%, Ge 30%; stretches Ge–F out of phase |
| 669.6 | 14.9 | Bu (⊥ b) | 11.4 | 0.2 | 75 0 25 | F 71%, Ge 29%; stretches Ge–F out of phase |

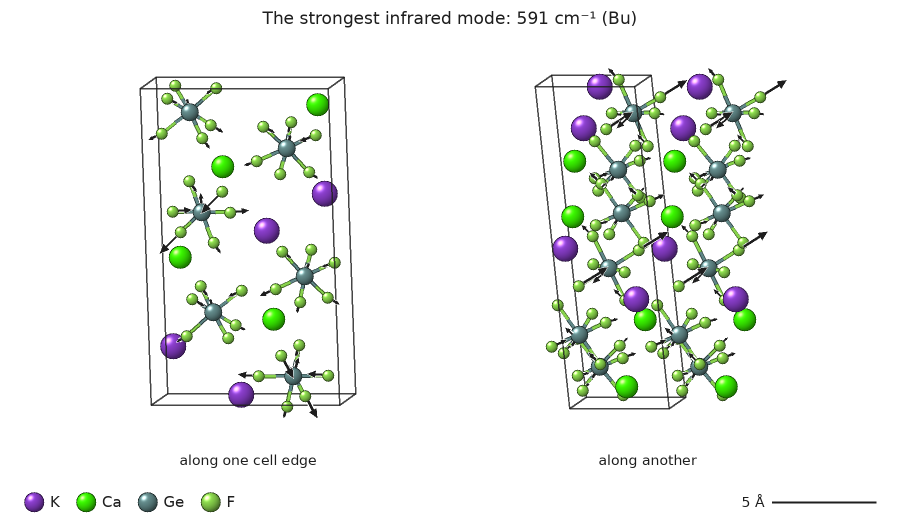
The strongest infrared mode of polymorph F3-1 of K2Ca2Ge3F18, at 591 cm⁻¹ (Bu). Its kinetic energy and motion: F 77%, Ge 22%; stretches Ge–F out of phase. The arrows give the atoms' displacements, much enlarged and seen along two edges of the cell. Those under 15% of the largest are left out.

## The spectrum

A line's oscillator tensor is S(αβ) = 4π(e²/4πε₀) p(α) p(β)/V, with e²/4πε₀ = 14.400 eV Å and V = 692.88 Å³, times 521.47² to put it in cm⁻². With ε∞, from the permittivity's run, in the last row:

| cm⁻¹ | S xx | yy | zz | yz | xz | xy |
| --- | --- | --- | --- | --- | --- | --- |
| 46.2 | 120 | 0 | 338 | 0 | -201 | 0 |
| 48.9 | 0 | 571 | 0 | 0 | 0 | 0 |
| 50.9 | 283 | 0 | 2089 | 0 | 768 | 0 |
| 54.3 | 0 | 1575 | 0 | 0 | 0 | 0 |
| 66.8 | 0 | 538 | 0 | 0 | 0 | 0 |
| 79.7 | 64 | 0 | 3244 | 0 | 457 | 0 |
| 83.8 | 0 | 306 | 0 | 0 | 0 | 0 |
| 94.6 | 0 | 49 | 0 | 0 | 0 | 0 |
| 96.3 | 306 | 0 | 1925 | 0 | 767 | 0 |
| 96.7 | 0 | 2058 | 0 | 0 | 0 | 0 |
| 98.8 | 2160 | 0 | 3737 | 0 | -2841 | 0 |
| 103.2 | 0 | 559 | 0 | 0 | 0 | 0 |
| 106.3 | 293 | 0 | 1 | 0 | -16 | 0 |
| 107.3 | 0 | 88 | 0 | 0 | 0 | 0 |
| 116.7 | 32 | 0 | 31 | 0 | -31 | 0 |
| 125.1 | 7842 | 0 | 1871 | 0 | 3831 | 0 |
| 132.0 | 0 | 2171 | 0 | 0 | 0 | 0 |
| 143.9 | 0 | 661 | 0 | 0 | 0 | 0 |
| 147.8 | 49 | 0 | 4577 | 0 | 473 | 0 |
| 162.0 | 372 | 0 | 2053 | 0 | -874 | 0 |
| 164.8 | 0 | 18631 | 0 | 0 | 0 | 0 |
| 198.5 | 39065 | 0 | 4923 | 0 | 13868 | 0 |
| 198.6 | 0 | 9410 | 0 | 0 | 0 | 0 |
| 199.9 | 0 | 7113 | 0 | 0 | 0 | 0 |
| 211.3 | 1283 | 0 | 67 | 0 | -294 | 0 |
| 212.7 | 0 | 489 | 0 | 0 | 0 | 0 |
| 214.3 | 9376 | 0 | 15616 | 0 | -12100 | 0 |
| 216.7 | 0 | 636 | 0 | 0 | 0 | 0 |
| 221.9 | 19352 | 0 | 2195 | 0 | -6518 | 0 |
| 225.6 | 0 | 3370 | 0 | 0 | 0 | 0 |
| 230.0 | 393 | 0 | 971 | 0 | 618 | 0 |
| 242.0 | 0 | 1380 | 0 | 0 | 0 | 0 |
| 243.1 | 6667 | 0 | 6137 | 0 | -6396 | 0 |
| 251.9 | 0 | 4028 | 0 | 0 | 0 | 0 |
| 256.8 | 9068 | 0 | 1426 | 0 | 3596 | 0 |
| 262.1 | 2213 | 0 | 327 | 0 | 851 | 0 |
| 272.0 | 0 | 21 | 0 | 0 | 0 | 0 |
| 280.3 | 11077 | 0 | 7413 | 0 | 9062 | 0 |
| 289.9 | 0 | 17248 | 0 | 0 | 0 | 0 |
| 306.4 | 0 | 2017 | 0 | 0 | 0 | 0 |
| 311.8 | 0 | 4 | 0 | 0 | 0 | 0 |
| 314.5 | 5224 | 0 | 3669 | 0 | -4378 | 0 |
| 317.4 | 45 | 0 | 1542 | 0 | 264 | 0 |
| 323.0 | 4223 | 0 | 2321 | 0 | -3131 | 0 |
| 326.2 | 0 | 249 | 0 | 0 | 0 | 0 |
| 332.0 | 7384 | 0 | 5174 | 0 | -6181 | 0 |
| 333.9 | 0 | 724 | 0 | 0 | 0 | 0 |
| 339.2 | 875 | 0 | 34335 | 0 | 5481 | 0 |
| 343.0 | 0 | 12150 | 0 | 0 | 0 | 0 |
| 348.0 | 7362 | 0 | 3533 | 0 | 5100 | 0 |
| 353.9 | 0 | 20699 | 0 | 0 | 0 | 0 |
| 371.0 | 0 | 22554 | 0 | 0 | 0 | 0 |
| 373.7 | 59 | 0 | 3972 | 0 | -484 | 0 |
| 379.8 | 0 | 13008 | 0 | 0 | 0 | 0 |
| 392.4 | 80 | 0 | 5 | 0 | -19 | 0 |
| 396.4 | 6031 | 0 | 16246 | 0 | 9898 | 0 |
| 396.6 | 0 | 117 | 0 | 0 | 0 | 0 |
| 460.3 | 377 | 0 | 5465 | 0 | 1435 | 0 |
| 470.0 | 0 | 2 | 0 | 0 | 0 | 0 |
| 488.3 | 0 | 1349 | 0 | 0 | 0 | 0 |
| 488.6 | 361 | 0 | 135 | 0 | 221 | 0 |
| 574.1 | 0 | 92 | 0 | 0 | 0 | 0 |
| 574.2 | 53572 | 0 | 8845 | 0 | 21768 | 0 |
| 590.6 | 0 | 52829 | 0 | 0 | 0 | 0 |
| 591.0 | 54740 | 0 | 64778 | 0 | -59548 | 0 |
| 604.8 | 0 | 20284 | 0 | 0 | 0 | 0 |
| 610.1 | 8107 | 0 | 31158 | 0 | 15893 | 0 |
| 614.2 | 8588 | 0 | 10789 | 0 | 9626 | 0 |
| 615.7 | 0 | 56269 | 0 | 0 | 0 | 0 |
| 628.4 | 0 | 22 | 0 | 0 | 0 | 0 |
| 634.3 | 5110 | 0 | 3723 | 0 | 4361 | 0 |
| 644.1 | 0 | 3213 | 0 | 0 | 0 | 0 |
| 646.6 | 20855 | 0 | 970 | 0 | -4497 | 0 |
| 656.8 | 0 | 74 | 0 | 0 | 0 | 0 |
| 669.6 | 1234 | 0 | 422 | 0 | -721 | 0 |
| ε∞ | 2.018 | 2.013 | 1.987 | 0.000 | 0.006 | 0.000 |

Each line is a damped oscillator, which adds S/(ω₀² − ω² − iγω) to ε∞. A harmonic calculation gives no γ, so for drawing and tabulating the curves it is set to 3 cm⁻¹ plus 2% of ω₀, which is a setting and not a result. The peaks' heights rest on that, and their areas don't. With the complex index N = √ε, the reflectivity at normal incidence is |(N − 1)/(N + 1)|² and the absorption coefficient is 4πω Im N, with ω in cm⁻¹. Where a line is strong enough for its longitudinal frequency to lie well above it compared with the damping, the real part of the permittivity along its polarisation is negative over much of the range between the two, so light of that polarisation is strongly reflected there (a reststrahlen band), with a peak reflectivity that depends on the assumed damping. The permittivity has off-diagonal entries, which mix the polarisations, so these curves from its diagonal are approximate.

| cm⁻¹ | ε xx (real, imaginary) | ε yy (real, imaginary) | ε zz (real, imaginary) | Reflectivity along x, y, z (%) | Mean absorption (cm⁻¹) |
| --- | --- | --- | --- | --- | --- |
| 8 | 5.75, 0.01 | 5.83, 0.02 | 6.20, 0.02 | 16.9 17.2 18.2 | 0.300 |
| 16 | 5.79, 0.02 | 5.91, 0.03 | 6.32, 0.05 | 17.0 17.4 18.6 | 1.32 |
| 24 | 5.86, 0.03 | 6.08, 0.06 | 6.56, 0.09 | 17.3 17.9 19.2 | 3.61 |
| 32 | 5.98, 0.05 | 6.39, 0.12 | 7.03, 0.18 | 17.6 18.8 20.5 | 9.20 |
| 40 | 6.26, 0.14 | 7.10, 0.32 | 8.19, 0.56 | 18.4 20.7 23.3 | 31.0 |
| 48 | 6.24, 0.86 | 8.76, 3.21 | 9.90, 4.47 | 18.6 26.4 29.6 | 281 |
| 56 | 5.45, 0.27 | 1.60, 4.50 | 2.53, 1.56 | 16.1 23.6 9.0 | 419 |
| 64 | 5.95, 0.12 | 4.74, 1.13 | 5.22, 0.52 | 17.5 14.5 15.4 | 106 |
| 72 | 6.32, 0.14 | 4.18, 0.50 | 7.31, 0.96 | 18.6 12.0 21.4 | 99.1 |
| 80 | 6.67, 0.36 | 5.38, 0.48 | 4.42, 8.98 | 19.6 15.9 34.4 | 618 |
| 88 | 7.41, 0.41 | 5.69, 0.66 | 4.88, 1.42 | 21.4 16.9 15.4 | 196 |
| 96 | 8.94, 2.83 | 6.28, 4.33 | 7.56, 7.74 | 26.3 24.1 32.2 | 1032 |
| 104 | 5.48, 1.42 | 3.62, 1.61 | -0.06, 1.95 | 17.1 12.1 20.6 | 748 |
| 112 | 7.01, 0.83 | 4.56, 0.41 | 2.65, 0.61 | 20.6 13.2 6.3 | 206 |
| 120 | 10.08, 2.83 | 5.54, 0.38 | 4.26, 0.93 | 28.3 16.4 12.7 | 375 |
| 128 | 0.02, 5.42 | 6.88, 1.22 | 2.54, 1.53 | 32.1 20.5 8.9 | 1253 |
| 136 | 3.41, 0.85 | 4.90, 1.36 | 4.16, 0.62 | 9.6 15.3 12.0 | 390 |
| 144 | 4.93, 0.46 | 6.28, 1.43 | 6.11, 2.20 | 14.5 19.2 19.7 | 498 |
| 152 | 5.88, 0.42 | 8.04, 1.28 | 1.76, 2.07 | 17.4 23.3 10.8 | 639 |
| 160 | 6.86, 0.68 | 12.62, 5.62 | 3.71, 1.90 | 20.2 34.2 13.1 | 925 |
| 168 | 7.63, 0.63 | -4.13, 9.01 | 2.79, 0.72 | 22.0 52.5 7.1 | 2094 |
| 176 | 9.24, 0.90 | 0.79, 1.65 | 3.86, 0.40 | 25.6 10.6 10.7 | 716 |
| 184 | 11.97, 1.85 | 3.62, 1.16 | 4.81, 0.49 | 30.8 10.9 14.1 | 524 |
| 192 | 18.13, 6.86 | 6.72, 2.67 | 6.23, 1.21 | 40.4 21.8 18.9 | 1237 |
| 200 | -2.96, 24.40 | 0.12, 11.18 | 4.54, 3.73 | 59.1 43.8 20.2 | 5764 |
| 208 | 1.07, 6.21 | -0.67, 2.05 | 7.05, 3.19 | 31.1 29.3 23.3 | 2954 |
| 216 | 1.68, 9.82 | 1.28, 1.48 | -0.17, 8.88 | 38.9 7.5 40.6 | 4292 |
| 224 | -6.05, 10.50 | 2.25, 2.21 | -0.08, 2.68 | 58.0 11.6 23.5 | 4562 |
| 232 | -2.54, 2.73 | 1.59, 0.97 | 1.57, 1.50 | 50.8 4.3 7.4 | 2611 |
| 240 | 0.99, 3.35 | 2.76, 1.14 | 3.21, 2.47 | 20.0 8.1 14.0 | 2113 |
| 248 | -0.18, 2.80 | 3.13, 1.51 | 0.92, 1.70 | 24.8 10.4 10.2 | 2438 |
| 256 | 0.91, 5.30 | 1.81, 1.30 | 2.05, 1.27 | 28.5 6.4 6.7 | 2551 |
| 264 | -1.26, 2.56 | 2.83, 0.56 | 2.42, 0.77 | 36.7 6.9 5.8 | 2041 |
| 272 | 0.95, 1.70 | 3.79, 0.63 | 3.53, 0.95 | 10.1 10.7 10.2 | 1275 |
| 280 | 0.42, 5.00 | 5.13, 1.33 | 3.00, 3.32 | 29.2 15.9 17.2 | 3127 |
| 288 | -1.14, 1.45 | 5.41, 5.95 | 1.95, 1.02 | 41.1 27.1 5.2 | 3284 |
| 296 | 0.31, 0.71 | 0.19, 2.60 | 3.02, 0.59 | 9.3 20.8 7.7 | 2168 |
| 304 | 1.44, 0.76 | 1.85, 1.39 | 4.02, 0.74 | 3.0 6.9 11.6 | 1238 |
| 312 | 2.34, 1.99 | 2.25, 0.84 | 5.05, 1.89 | 10.6 5.5 16.6 | 1691 |
| 320 | 1.53, 2.29 | 3.28, 0.68 | 4.61, 2.45 | 12.4 8.9 16.8 | 2040 |
| 328 | 1.31, 2.51 | 4.32, 1.00 | 5.96, 3.38 | 14.2 13.0 21.6 | 2441 |
| 336 | -0.03, 2.21 | 5.62, 2.12 | 5.87, 8.74 | 21.2 18.5 33.6 | 4255 |
| 344 | 0.78, 1.95 | 4.52, 5.04 | -3.26, 6.23 | 12.8 24.1 49.0 | 5971 |
| 352 | -0.67, 1.61 | 4.00, 6.53 | -2.02, 2.21 | 30.4 28.4 48.1 | 5946 |
| 360 | 0.04, 0.53 | 0.93, 3.97 | -0.30, 1.02 | 17.9 23.2 25.2 | 3892 |
| 368 | 0.62, 0.32 | 2.99, 5.77 | 0.89, 1.04 | 2.2 26.5 5.4 | 3099 |
| 376 | 1.04, 0.28 | -1.29, 5.59 | 0.80, 1.38 | 0.5 38.6 8.5 | 4162 |
| 384 | 1.46, 0.37 | -3.00, 3.05 | 1.60, 1.02 | 1.4 53.5 4.6 | 3933 |
| 392 | 1.82, 0.97 | -1.62, 1.05 | 2.48, 2.51 | 4.7 57.6 13.3 | 3946 |
| 400 | 0.66, 1.08 | -0.66, 0.55 | -0.77, 2.79 | 7.1 49.4 30.8 | 4646 |
| 408 | 0.92, 0.34 | -0.05, 0.34 | -0.26, 0.82 | 0.8 27.2 25.8 | 2337 |
| 416 | 1.23, 0.18 | 0.38, 0.24 | 0.42, 0.40 | 0.4 6.0 5.6 | 961 |
| 424 | 1.45, 0.13 | 0.70, 0.19 | 0.85, 0.26 | 0.9 1.1 0.6 | 543 |
| 432 | 1.62, 0.11 | 0.95, 0.15 | 1.18, 0.21 | 1.5 0.2 0.4 | 399 |
| 440 | 1.77, 0.10 | 1.17, 0.13 | 1.47, 0.22 | 2.1 0.2 1.1 | 350 |
| 448 | 1.91, 0.11 | 1.35, 0.12 | 1.77, 0.31 | 2.6 0.6 2.3 | 387 |
| 456 | 2.05, 0.14 | 1.52, 0.11 | 2.00, 0.76 | 3.2 1.1 4.3 | 686 |
| 464 | 2.11, 0.14 | 1.68, 0.12 | 1.25, 0.81 | 3.5 1.7 3.1 | 852 |
| 472 | 2.24, 0.12 | 1.83, 0.13 | 1.42, 0.30 | 4.0 2.3 1.1 | 422 |
| 480 | 2.39, 0.13 | 2.00, 0.18 | 1.67, 0.19 | 4.6 3.0 1.8 | 358 |
| 488 | 2.50, 0.17 | 2.03, 0.32 | 1.86, 0.17 | 5.1 3.3 2.4 | 464 |
| 496 | 2.62, 0.15 | 2.05, 0.19 | 2.02, 0.14 | 5.6 3.2 3.1 | 344 |
| 504 | 2.79, 0.16 | 2.22, 0.15 | 2.19, 0.14 | 6.4 3.9 3.8 | 302 |
| 512 | 2.99, 0.18 | 2.38, 0.14 | 2.36, 0.15 | 7.2 4.6 4.5 | 315 |
| 520 | 3.21, 0.22 | 2.56, 0.16 | 2.54, 0.17 | 8.1 5.4 5.3 | 354 |
| 528 | 3.49, 0.28 | 2.75, 0.18 | 2.74, 0.20 | 9.3 6.2 6.2 | 417 |
| 536 | 3.85, 0.38 | 2.97, 0.22 | 2.98, 0.24 | 10.7 7.1 7.2 | 517 |
| 544 | 4.32, 0.55 | 3.23, 0.27 | 3.28, 0.32 | 12.5 8.2 8.5 | 678 |
| 552 | 5.01, 0.90 | 3.57, 0.37 | 3.68, 0.46 | 15.1 9.6 10.1 | 962 |
| 560 | 6.07, 1.74 | 4.02, 0.53 | 4.23, 0.74 | 19.0 11.4 12.4 | 1551 |
| 568 | 7.14, 4.40 | 4.66, 0.85 | 4.96, 1.47 | 25.5 13.9 15.7 | 3123 |
| 576 | 3.22, 7.41 | 5.62, 1.63 | 5.16, 2.68 | 31.3 17.7 18.5 | 5961 |
| 584 | 2.44, 5.76 | 6.62, 3.99 | 5.93, 4.64 | 27.0 23.9 24.4 | 7388 |
| 592 | -0.48, 7.35 | 3.18, 6.99 | 1.80, 8.07 | 38.5 30.1 34.7 | 13085 |
| 600 | -1.84, 3.61 | 2.02, 5.08 | -0.16, 4.57 | 41.2 25.1 30.5 | 11479 |
| 608 | -0.73, 2.78 | 1.63, 5.79 | 0.19, 5.09 | 30.3 28.4 30.4 | 11174 |
| 616 | -1.05, 2.32 | -1.21, 7.15 | -2.33, 3.89 | 34.4 40.7 45.0 | 13549 |
| 624 | -0.48, 1.40 | -3.29, 3.37 | -1.89, 1.74 | 27.4 54.4 50.7 | 11719 |
| 632 | 0.21, 1.49 | -2.14, 1.53 | -1.12, 1.17 | 14.9 57.2 44.8 | 9312 |
| 640 | 0.40, 1.90 | -1.28, 1.03 | -0.82, 0.79 | 15.2 51.3 45.6 | 8242 |
| 648 | -0.62, 2.35 | -0.95, 0.75 | -0.46, 0.51 | 28.6 50.9 42.9 | 8231 |
| 656 | -0.96, 1.12 | -0.57, 0.44 | -0.16, 0.33 | 41.8 51.4 36.1 | 6641 |
| 664 | -0.50, 0.61 | -0.23, 0.30 | 0.10, 0.25 | 40.6 44.0 19.7 | 4586 |
| 672 | -0.23, 0.43 | 0.02, 0.22 | 0.27, 0.20 | 35.0 27.6 9.8 | 3084 |
| 680 | 0.01, 0.27 | 0.22, 0.17 | 0.41, 0.15 | 26.3 12.4 4.8 | 1828 |
| 688 | 0.22, 0.19 | 0.38, 0.14 | 0.55, 0.11 | 12.4 5.8 2.3 | 1069 |
| 696 | 0.38, 0.14 | 0.51, 0.11 | 0.66, 0.09 | 5.7 2.9 1.2 | 724 |
| 704 | 0.51, 0.11 | 0.62, 0.09 | 0.75, 0.08 | 2.8 1.5 0.6 | 542 |
| 712 | 0.62, 0.09 | 0.72, 0.08 | 0.83, 0.07 | 1.5 0.8 0.2 | 429 |
| 720 | 0.72, 0.08 | 0.80, 0.07 | 0.90, 0.06 | 0.7 0.4 0.1 | 352 |
| 728 | 0.80, 0.07 | 0.87, 0.06 | 0.96, 0.05 | 0.4 0.1 0.0 | 297 |
| 736 | 0.87, 0.06 | 0.93, 0.05 | 1.02, 0.05 | 0.2 0.0 0.0 | 255 |
| 744 | 0.93, 0.05 | 0.99, 0.05 | 1.07, 0.04 | 0.1 0.0 0.0 | 222 |
| 752 | 0.98, 0.05 | 1.04, 0.04 | 1.11, 0.04 | 0.0 0.0 0.1 | 196 |
| 760 | 1.03, 0.04 | 1.09, 0.04 | 1.15, 0.03 | 0.0 0.1 0.1 | 175 |
| 768 | 1.08, 0.04 | 1.13, 0.04 | 1.19, 0.03 | 0.0 0.1 0.2 | 158 |
| 776 | 1.12, 0.03 | 1.17, 0.03 | 1.22, 0.03 | 0.1 0.2 0.3 | 143 |
| 784 | 1.16, 0.03 | 1.20, 0.03 | 1.25, 0.03 | 0.1 0.2 0.3 | 130 |
| 792 | 1.19, 0.03 | 1.23, 0.03 | 1.28, 0.02 | 0.2 0.3 0.4 | 119 |

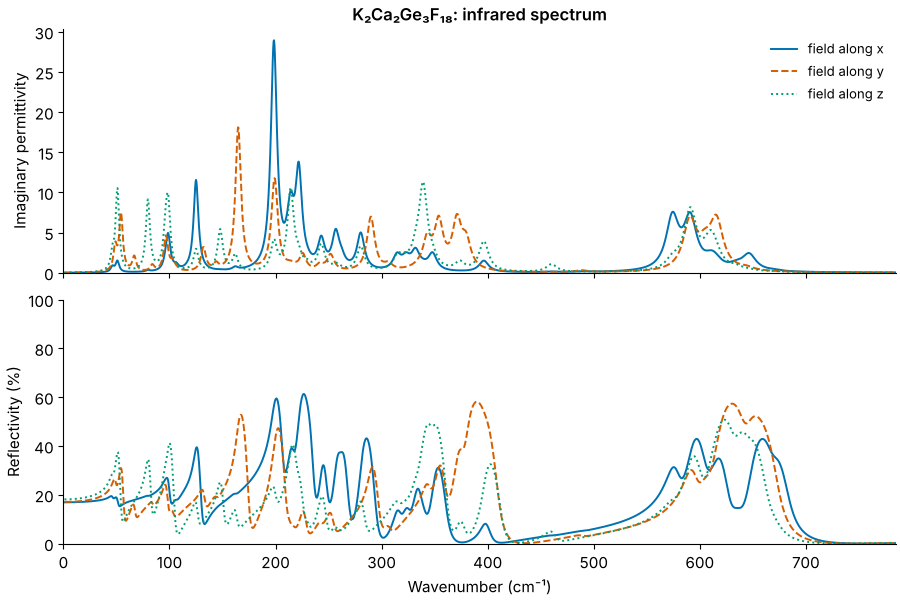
The imaginary permittivity (top) and the reflectivity at normal incidence (bottom) of polymorph F3-1 of K2Ca2Ge3F18, for light polarised along each Cartesian axis. Each line has an assumed width of 3 cm⁻¹ plus 2% of its frequency.

Without damping, the widest bands of negative permittivity are 647–667 cm⁻¹ along x; 380–409 cm⁻¹ along y; 614–632 cm⁻¹ along z.

## Error bars

The whole strength is 5675 ± 1 km/mol per formula unit. Worked out again, it changes by 0.5 with the Born charges raised by the program's estimate of their error. With the field's response in HSE06 instead it is 5709 km/mol per formula unit, which the error bar leaves out.

The error bars are numerical, and rounded up. They leave out the functional's own error, which is usually the larger, and all effects of temperature.

## Limits

Widths are assumed. Overtones, combinations, free carriers and the shifts that a powder's grains cause are left out.
